# Polymorphs under pressure: Ta3Al5Te12N2, polymorph S1

DFT here is VASP in r²SCAN+rVV10.

The nominal charges in Ta3Al5Te12N2 are Ta +5, Al +3, Te -2 and N -3.

## The polymorphs of Ta3Al5Te12N2 under pressure

Pressure favours the denser polymorph, since its free energy rises at a rate equal to its volume. All are counted from S1, which has the lowest free energy at 300 K among those calculated in DFT, though it need not have the lowest static energy. To first order, one that lies ΔF above it and differs in volume by ΔV overtakes it at P = −ΔF/ΔV, where one GPa times one Å³ is 6.2415 meV. The static energy ΔE gives a second estimate, without vibrations or the orderings' entropy.

No new runs are needed for this. A static energy is that of the polymorph's lowest state, as it was relaxed for the ranking in r²SCAN+rVV10, with no spin–orbit coupling, and a volume is the mean over its states by their shares at 300 K. The free energies are those of the polymorphs' ranking, which adds the learned potential's harmonic vibrations and the orderings' entropy to DFT's energies. A relaxation settles a volume only roughly, so a ΔV within a chosen 0.5%, here 0.149 Å³/atom, is taken to leave the crossing unresolved.

| polymorph | volume (Å³/atom) | ΔV (Å³/atom) | ΔF at 300 K (meV/atom) | static ΔE (meV/atom) | crossing at 300 K (GPa) | static crossing (GPa) |
| --- | --- | --- | --- | --- | --- | --- |
| S1 | 29.836 | 0.000 | 0.00 | 0.00 | — | — |
| S16 | 30.296 | +0.460 | +1.52 | +2.47 | none | none |
| S13 | 30.256 | +0.420 | +2.53 | +3.06 | none | none |
| S3 | 29.927 | +0.091 | +2.60 | +2.74 | unresolved | unresolved |
| S5 | 29.882 | +0.046 | +3.56 | +4.13 | unresolved | unresolved |
| S9 | 30.872 | +1.036 | +3.71 | +4.47 | none | none |
| S11 | 30.660 | +0.824 | +5.00 | +5.61 | none | none |
| S24 | 30.683 | +0.847 | +5.06 | +6.81 | none | none |
| S7 | 30.220 | +0.384 | +5.74 | +5.64 | none | none |
| S8 | 30.276 | +0.440 | +5.75 | +5.81 | none | none |
| S10 | 29.881 | +0.045 | +6.45 | +6.30 | unresolved | unresolved |
| S6 | 29.671 | -0.165 | +11.36 | +10.96 | above 3.3 | above 3.3 |
| S125 | 26.926 | -2.910 | +36.13 | +36.36 | 1.99 | 2.00 |

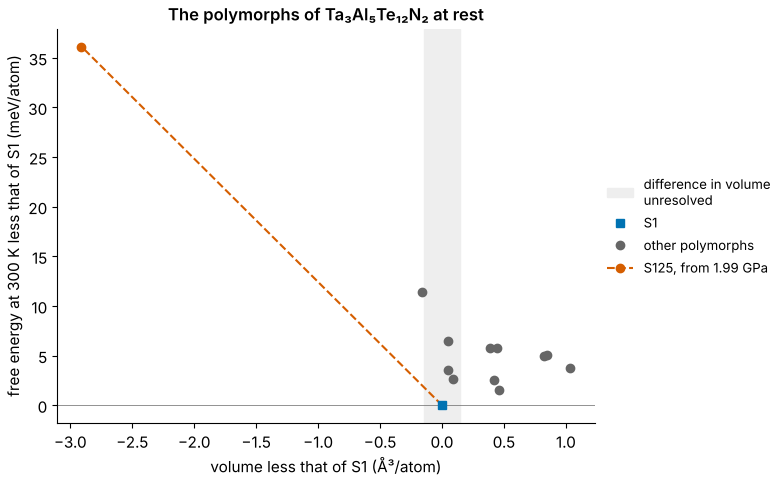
Each polymorph's free energy at 300 K against its static volume, both counted from those of S1. Pressure favours the points to the left. A dashed line leads to each polymorph that takes over, and its steepness is proportional to the pressure at which it does.

First order neglects that two polymorphs may compress differently, so it holds only at a pressure that is small beside the bulk modulus. That of S1 is 16.5 GPa, and the order is followed to a fifth of it, 3.3 GPa. At 300 K, S125 takes over from S1 at 36.13/(2.910 × 6.2415) = 1.99 GPa. Moving their difference in volume by 0.149 either way makes that 1.89 to 2.10 GPa, and each meV per atom of error in their free energies moves it by 0.06 GPa.

warning: A takeover at over about a twelfth of the bulk modulus can be far off in first order, or not happen at all. The less dense polymorph is often the softer, so the difference in volume shrinks under pressure, which no range here covers.

### How far to trust it

The thermal terms are the learned potential's and harmonic, which is poor for a polymorph with soft modes, and nothing here measures their error. The volumes are static ones at rest, so thermal expansion is left out. Only polymorphs that were calculated in DFT are compared, so a denser one that is high at rest would be missed, and so would decomposition into other compounds.
